# Growing a film: the amorphous limit and substrates: Ca3Sc2Cr2S3F18, polymorph F1

The nominal charges in Ca3Sc2Cr2S3F18 are Ca +2, Sc +3, Cr +6, S -2 and F -1.

Five copies of S1, of 112 atoms each, were melted in the learned potential at 2500 K, which is superheated and no melting point, and held there for 8 ps. Each liquid was relaxed as it stood, and also cooled from 1875 to 500 K at 43 K/ps and then relaxed.

To melt it, the crystal was expanded and heated in steps. The slowest element's mean square displacement in each step, as the median of the five, and then in each held liquid over its second half:
```
1200 K  0.60 Å²
1600 K  0.88 Å²
2000 K  3.60 Å²
2500 K  9.24 Å²
in the liquids: 9.3 17.1 7.8 9.6 7.3 Å²
```

Energies in meV/atom at 0 K. Strongest Bragg peak (S1 has 0.31; above 0.5 not counted as a glass, a test that a recrystallised sample would pass here). Share of the nominal anions bonded to another one.
```
melt  quench   E - E(S1)  V/V(S1)  Bragg peak  paired anions
   1  at once      +94.4     1.04        0.13           0.14
   2  at once     +141.7     1.06        0.20           0.15
   3  at once     +103.9     1.13        0.13           0.14
   4  at once     +112.7     1.08        0.14           0.15
   5  at once     +120.9     1.06        0.10           0.15
   1  cooled       +47.3     1.07        0.14           0.14
   2  cooled       +60.8     1.05        0.17           0.14
   3  cooled       +58.6     1.09        0.12           0.14
   4  cooled       +65.2     1.07        0.16           0.15
   5  cooled       +59.9     1.08        0.15           0.14
at once: 5 glasses, lowest +94.4, mean +114.7, standard deviation 18.0
cooled: 5 glasses, lowest +47.3, mean +58.4, standard deviation 6.7
```

The samples are small and were cooled in picoseconds, so a real amorphous film would lie lower, and the limit is an upper bound. The standard deviation is between melts, and leaves out the error of the potential. Only lattices were compared, with nothing calculated of the interface or of reactions at it. Matches in large cells often arise by chance.

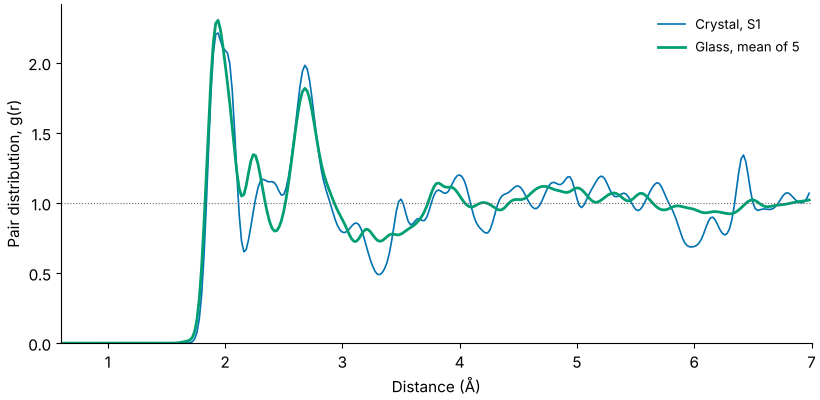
The pair distribution of all atoms in S1 and in the cooled glasses, broadened by 0.05 Å.

Each close polymorph's matches follow. Planes are indexed in the conventional cell on the first line, and a positive strain stretches the film.

```
F1: P1, a b c 6.422 11.183 11.784, angles 75.2 82.0 86.2, from DFT, at this ordering's positions with shared sites taken as one
substrate  face        film plane  cells, film:substrate  area (Å²)  film's strains (%)
ZnO        (0 0 0 1)   (0 1 1)                      1:10       90.4  +2.91 -2.26
LiF        (0 0 1)     (0 1 -1)                     1:14      110.7  -1.70 -2.80
substrates that match: 2 of 29
```

```
F2: P1, a b c 5.645 11.425 12.722, angles 84.9 81.3 81.1, from DFT, at this ordering's positions with shared sites taken as one
substrate  face        film plane  cells, film:substrate  area (Å²)  film's strains (%)
KTaO3      (1 1 0)     (0 1 1)                       1:4       89.7  -0.15 -2.51
MgAl2O4    (1 1 0)     (0 1 1)                       1:2       92.0  +1.11 -1.28
ZnO        (0 0 0 1)   (0 1 1)                      1:10       90.4  -0.47 -1.42
NaCl       (0 0 1)     (0 1 1)                       1:6       92.4  +2.10 -1.72
Ge         (1 1 0)     (0 1 1)                       1:4       90.4  +0.26 -2.11
GaAs       (1 1 0)     (0 1 1)                       1:4       90.3  +0.17 -2.19
substrates that match: 7 of 29, the first 6 shown
```

Those substrates' conventional cells, in Å, as relaxed in r²SCAN+rVV10:
```
ZnO      P6_3mc    3.231 3.231 5.201
LiF      Fm-3m     3.977 3.977 3.977
KTaO3    Pm-3m     3.982 3.982 3.982
MgAl2O4  Fd-3m     8.064 8.064 8.064
NaCl     Fm-3m     5.551 5.551 5.551
Ge       Fd-3m     5.654 5.654 5.654
GaAs     F-43m     5.649 5.649 5.649
```
